# The vibrations of ZnFeNiI6

The nominal charges in ZnFeNiI6 are Zn +2, Fe +2, Ni +2 and I -1. These are the harmonic vibrations of its low states, in a learned interatomic potential.

## S1, at 0.0 meV/atom

Harmonic phonons, in a supercell of 162 atoms: the mean frequency is 3.13 THz and the highest 6.41 THz.
At the few wave vectors tested for instability, no mode lies below 0.3i THz.
The zero-point energy is 19.4 meV/atom. The vibrational free energy is -63.6 meV/atom at 300 K and -449.0 at 900 K, with entropies of 5.54 and 8.80 k per atom.

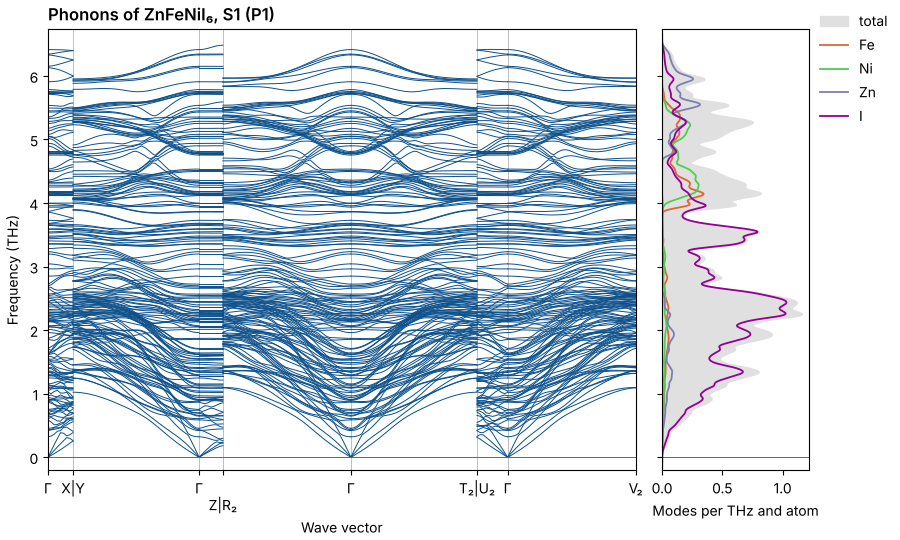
The phonon dispersion of S1, the lowest state, and its density of states by element, from finite displacements in a supercell of 864 atoms in the learned potential, with no splitting of longitudinal and transverse optical modes at Γ. No branch is imaginary. The top tenth of the frequency range, which ends near 6.5 THz, is 74% Zn and 26% I by kinetic energy, and the lowest 15% of the modes are 82% I.

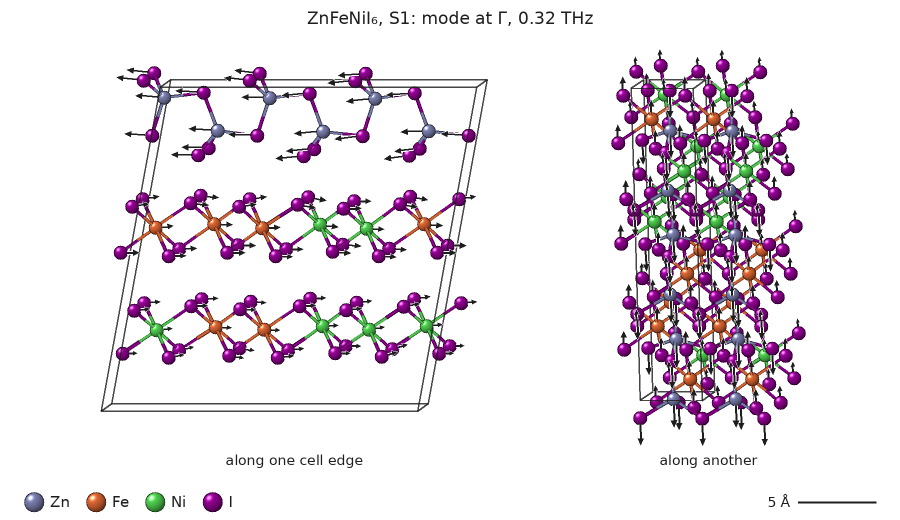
The lowest optical mode at Γ, in S1: 0.32 THz (11 cm⁻¹). By kinetic energy it is 79% I and 14% Zn. The arrows give the atoms' displacements, much enlarged and seen along two edges of the cell. Those under 15% of the largest are left out.

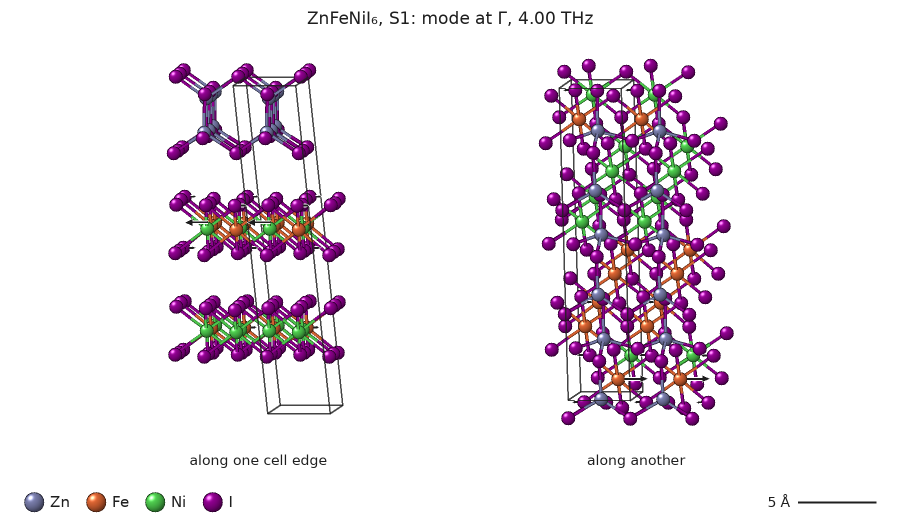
The mode at Γ in which Fe carries most of the motion, in S1: 4.00 THz (133 cm⁻¹). By kinetic energy it is 77% Fe and 22% I. The arrows give the atoms' displacements, much enlarged and seen along two edges of the cell. Those under 15% of the largest are left out.

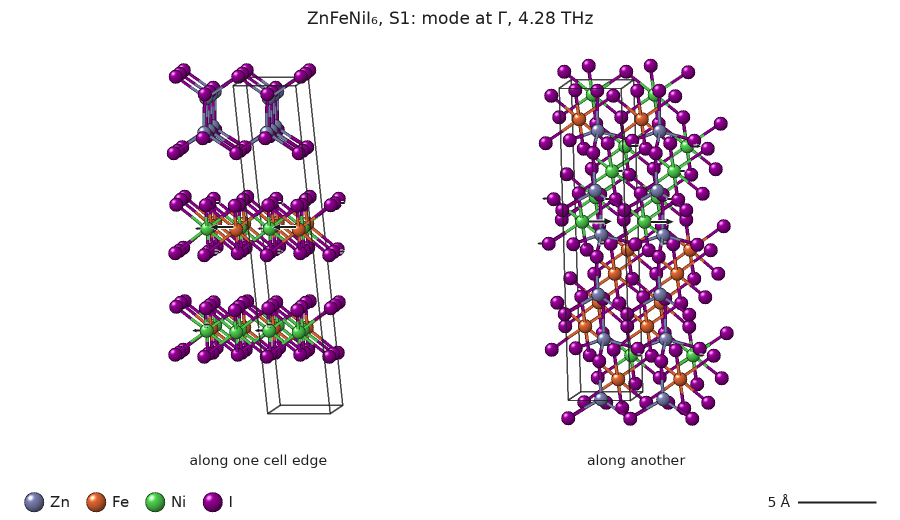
The mode at Γ in which Ni carries most of the motion, in S1: 4.28 THz (143 cm⁻¹). By kinetic energy it is 80% Ni and 18% I. The arrows give the atoms' displacements, much enlarged and seen along two edges of the cell. Those under 15% of the largest are left out.

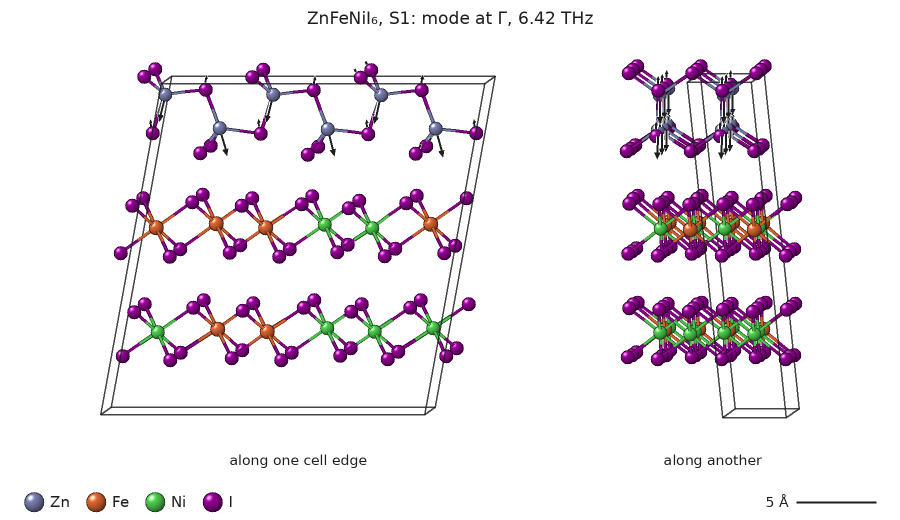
The highest mode at Γ, in S1: 6.42 THz (214 cm⁻¹). By kinetic energy it is 75% Zn and 23% I. The arrows give the atoms' displacements, much enlarged and seen along two edges of the cell. Those under 15% of the largest are left out.

## S29, at +0.5 meV/atom

Harmonic phonons, in a supercell of 108 atoms: the mean frequency is 3.13 THz and the highest 6.41 THz.
At the few wave vectors tested for instability, no mode lies below 0.3i THz.
The zero-point energy is 19.4 meV/atom. The vibrational free energy is -63.6 meV/atom at 300 K and -449.1 at 900 K, with entropies of 5.54 and 8.80 k per atom.

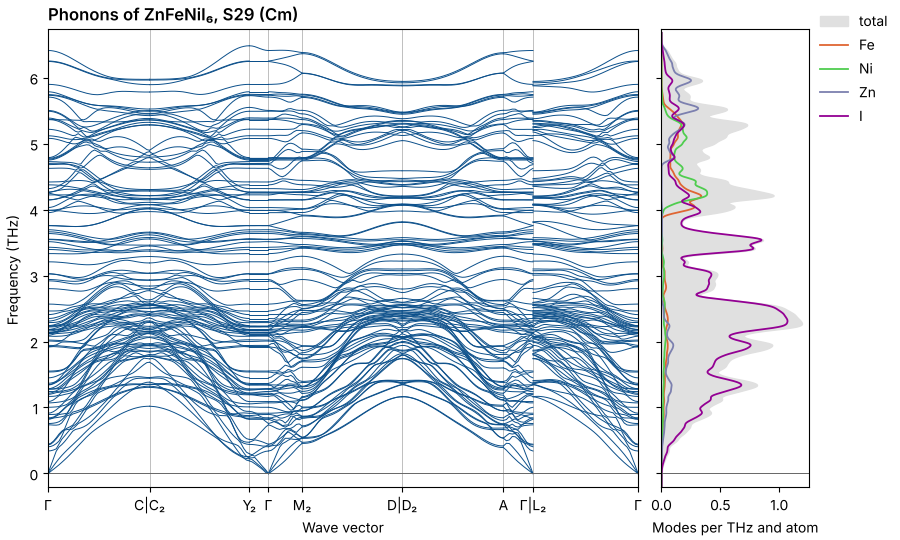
The phonon dispersion of S29, at +0.5 meV/atom, and its density of states by element, from finite displacements in a supercell of 576 atoms in the learned potential, with no splitting of longitudinal and transverse optical modes at Γ. No branch is imaginary. The top tenth of the frequency range, which ends near 6.5 THz, is 74% Zn and 26% I by kinetic energy, and the lowest 15% of the modes are 82% I.

## S94, at +1.0 meV/atom

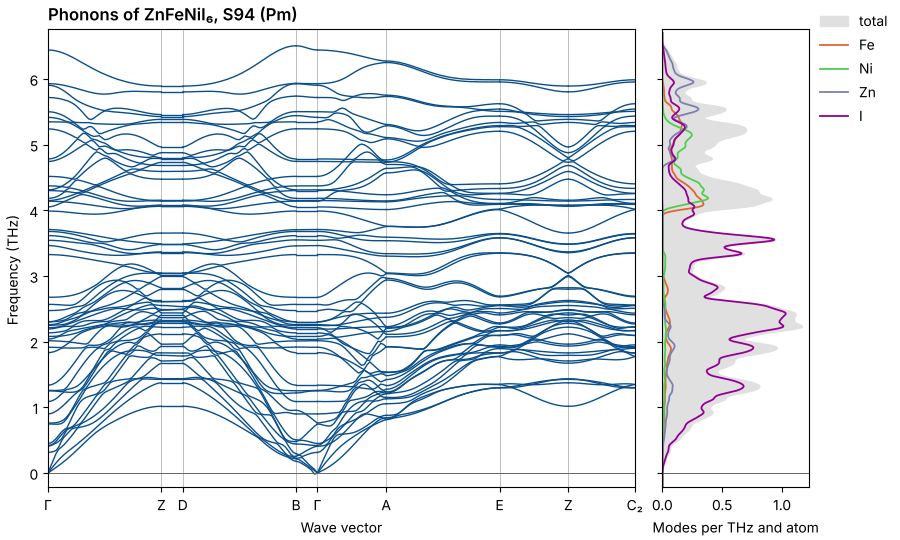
The phonon dispersion of S94, at +1.0 meV/atom, and its density of states by element, from finite displacements in a supercell of 576 atoms in the learned potential, with no splitting of longitudinal and transverse optical modes at Γ. No branch is imaginary. The top tenth of the frequency range, which ends near 6.5 THz, is 73% Zn and 26% I by kinetic energy, and the lowest 15% of the modes are 82% I.
